# The orderings of Na4MnSiPt2Pb4CSeF36 on framework F3

The nominal charges in Na4MnSiPt2Pb4CSeF36 are Na +1, Mn +4, Si +4, Pt +4, Pb +2, C +4, Se +4 and F -1. This lists ways in which its elements can be arranged on one framework, each relaxed, atoms and cell together. These energies come from a learned interatomic potential, not from DFT, and are for static structures at zero pressure.

Framework F3 was taken from state S46. In its cell of 50 atoms, C, Si, Mn, Se and Pt share sites, which gives 360 arrangements. With the shared sites taken as alike it has space group P1, and 1 symmetry operations map the cell on itself. Symmetry leaves 360 distinct ones, and all were relaxed. In 117 the atoms left the framework as they relaxed.

The mean cell, in Å and degrees: a 7.664, b 10.222, c 10.440, α 81.6, β 75.4, γ 69.0
Its other atoms, in fractional coordinates:
Na 0.494 0.225 0.253
Na 0.659 0.130 0.640
Na 0.393 0.849 0.355
Na 0.001 0.500 0.527
Pb 0.549 0.781 0.739
Pb 0.995 0.203 0.281
Pb 0.203 0.531 0.785
Pb 0.023 0.930 0.989
F 0.680 0.946 0.873
F 0.578 0.364 0.364
F 0.304 0.146 0.147
F 0.519 0.610 0.608
F 0.653 0.409 0.855
F 0.630 0.852 0.449
F 0.944 0.378 0.917
F 0.089 0.944 0.328
F 0.953 0.153 0.557
F 0.217 0.665 0.154
F 0.424 0.049 0.668
F 0.253 0.452 0.046
F 0.192 0.447 0.286
F 0.230 0.731 0.827
F 0.902 0.606 0.724
F 0.956 0.131 0.102
F 0.262 0.550 0.540
F 0.651 0.107 0.034
F 0.339 0.926 0.940
F 0.786 0.442 0.451
F 0.947 0.688 0.384
F 0.536 0.363 0.610
F 0.446 0.164 0.887
F 0.842 0.884 0.230
F 0.052 0.078 0.779
F 0.530 0.914 0.109
F 0.525 0.619 0.361
F 0.122 0.293 0.630
F 0.722 0.084 0.394
F 0.631 0.370 0.087
F 0.847 0.887 0.563
F 0.637 0.600 0.965
F 0.296 0.140 0.419
F 0.924 0.454 0.161
F 0.245 0.929 0.582
F 0.986 0.651 0.048
The shared sites:
1 0.736 0.437 0.968
2 0.543 0.485 0.478
3 0.852 0.879 0.398
4 0.105 0.555 0.162
5 0.505 0.042 0.990
6 0.175 0.112 0.611

Each line gives the elements on the shared sites in that order, the space group before relaxing if it isn't P1, the number of arrangements that symmetry makes the same as this one, the relaxed volume in Å³/atom, and the energy in meV per atom above the lowest state of Na4MnSiPt2Pb4CSeF36 that the search found. These are the 100 lowest of the 360, in no order.

Pt Pt Se C Mn Si, ×1, 14.39, +28.8
C Mn Si Pt Pt Se, ×1, 14.34, +24.8
C Si Pt Se Pt Mn, ×1, 14.19, +5.3
Pt Pt Si Se C Mn, ×1, 14.85, +25.2
C Pt Pt Se Mn Si, ×1, 14.26, +10.2
Se Pt C Pt Mn Si, ×1, 14.97, +27.4
Pt Mn Pt C Se Si, ×1, 14.14, +24.4
Pt Pt C Se Mn Si, ×1, 14.27, +24.5
Mn Pt Si C Se Pt, ×1, 14.31, +25.9
Pt Si C Se Pt Mn, ×1, 14.25, +23.1
Pt C Mn Se Pt Si, ×1, 14.51, +28.2, left the framework
Pt Si Mn C Se Pt, ×1, 14.11, +21.5
Se Mn Si C Pt Pt, ×1, 14.43, +24.2
C Si Se Pt Mn Pt, ×1, 13.95, +13.2
C Si Pt Pt Mn Se, ×1, 14.34, +28.5
Mn Si C Se Pt Pt, ×1, 14.29, +23.8
Pt Pt Si C Se Mn, ×1, 14.24, +26.2
Si Mn Pt C Se Pt, ×1, 14.42, +25.0
C Pt Se Pt Si Mn, ×1, 13.98, +15.3
Pt Se Pt C Mn Si, ×1, 14.35, +26.4
C Mn Pt Si Pt Se, ×1, 14.70, +24.9
Pt Si Mn Se C Pt, ×1, 14.84, +28.3
Se Pt Pt C Si Mn, ×1, 14.50, +24.4
C Mn Se Si Pt Pt, ×1, 14.45, +24.2
Se Si Pt C Mn Pt, ×1, 14.37, +23.6
Mn Pt Si Se C Pt, ×1, 14.88, +22.7, left the framework
C Pt Si Se Mn Pt, ×1, 14.17, +7.2
C Mn Se Pt Pt Si, ×1, 13.82, +16.2
C Mn Se Pt Si Pt, ×1, 14.03, +13.3
C Si Pt Pt Se Mn, ×1, 14.55, +25.1
C Pt Mn Si Se Pt, ×1, 14.59, +25.4
Se Si Mn C Pt Pt, ×1, 14.30, +25.0
Pt Mn Si C Se Pt, ×1, 14.16, +22.8
Si Pt Pt C Se Mn, ×1, 14.43, +28.8
Mn Pt Pt C Se Si, ×1, 14.33, +27.4
Se Mn Pt C Si Pt, ×1, 14.42, +24.0
C Si Mn Pt Pt Se, ×1, 14.19, +24.7
C Pt Se Si Pt Mn, ×1, 14.61, +26.5
Se Mn Pt C Pt Si, ×1, 14.44, +22.5
Pt Se Mn C Pt Si, ×1, 14.39, +26.2
Pt Mn Si Se C Pt, ×1, 14.87, +23.9
C Si Pt Mn Pt Se, ×1, 14.15, +25.6
C Si Se Mn Pt Pt, ×1, 13.91, +15.2
C Pt Mn Se Pt Si, ×1, 14.20, +9.5
Se Pt Si C Pt Mn, ×1, 14.38, +26.3
C Pt Mn Se Si Pt, ×1, 14.32, +6.7
Se Pt Pt C Mn Si, ×1, 14.52, +24.0
Si Pt Mn C Se Pt, ×1, 14.44, +26.9
C Si Mn Pt Se Pt, ×1, 14.19, +24.4
C Pt Pt Si Se Mn, ×1, 14.83, +26.8
Se Si Pt C Pt Mn, ×1, 14.38, +23.7
Pt Pt Mn Se C Si, ×1, 14.94, +22.5, left the framework
C Pt Si Mn Pt Se, ×1, 14.21, +27.0
Mn Pt Se C Si Pt, ×1, 14.33, +27.5
Mn Pt C Se Pt Si, ×1, 14.29, +24.5
C Pt Mn Si Pt Se, ×1, 14.92, +24.9
C Mn Si Se Pt Pt, ×1, 14.12, +5.3
C Si Se Pt Pt Mn, ×1, 13.88, +15.5
C Pt Se Pt Mn Si, ×1, 13.91, +16.5
Mn Pt C Se Si Pt, ×1, 14.28, +25.0
Pt Pt Mn C Se Si, ×1, 14.25, +26.8
Pt Pt C Se Si Mn, ×1, 14.24, +24.5
Mn Se Pt C Si Pt, ×1, 14.28, +28.6
C Si Pt Mn Se Pt, ×1, 14.18, +25.6
C Se Si Mn Pt Pt, ×1, 13.96, +28.9
Pt Si C Se Mn Pt, ×1, 14.24, +23.2
Mn Se Pt C Pt Si, ×1, 14.33, +28.0
Se Si C Pt Mn Pt, ×1, 14.66, +25.4
Pt Pt Se C Si Mn, ×1, 14.40, +27.3
C Pt Pt Se Si Mn, ×1, 14.32, +8.9
Pt Si Pt C Mn Se, ×1, 14.32, +28.7
C Si Pt Se Mn Pt, ×1, 14.17, +4.1
C Pt Pt Mn Si Se, ×1, 14.29, +28.9
C Pt Se Mn Si Pt, ×1, 13.97, +16.0
Pt Mn C Se Si Pt, ×1, 14.30, +23.1
Se Pt Si C Mn Pt, ×1, 14.49, +24.9
Pt Mn C Se Pt Si, ×1, 14.27, +23.1
C Pt Se Mn Pt Si, ×1, 13.83, +18.5
C Si Mn Se Pt Pt, ×1, 14.12, +3.9
C Mn Si Pt Se Pt, ×1, 14.23, +23.0
C Mn Pt Se Si Pt, ×1, 14.27, +5.0
Se Mn C Pt Pt Si, ×1, 14.98, +24.9, left the framework
Pt Mn Se C Si Pt, ×1, 14.29, +29.2
Pt Si Pt C Se Mn, ×1, 14.08, +22.4
Pt Mn Pt C Si Se, ×1, 14.39, +29.0
Pt Se Si C Pt Mn, ×1, 14.30, +27.1
C Pt Si Pt Mn Se, ×1, 14.42, +26.5
Mn Pt C Pt Se Si, ×1, 14.08, +24.3, left the framework
Se Mn C Pt Si Pt, ×1, 14.77, +24.9
C Mn Pt Se Pt Si, ×1, 14.21, +8.1
C Mn Pt Si Se Pt, ×1, 14.55, +24.3
C Pt Mn Pt Si Se, ×1, 14.39, +27.5
Mn Se Si C Pt Pt, ×1, 14.35, +27.6
C Pt Pt Si Mn Se, ×1, 14.80, +25.5
Mn Si Pt C Se Pt, ×1, 14.14, +22.0
C Pt Se Si Mn Pt, ×1, 14.50, +24.2
Se Pt Mn C Pt Si, ×1, 14.42, +25.8
C Pt Si Se Pt Mn, ×1, 14.18, +8.5
Pt Si Pt Se C Mn, ×1, 14.65, +28.5
Se Pt Mn C Si Pt, ×1, 14.48, +25.7

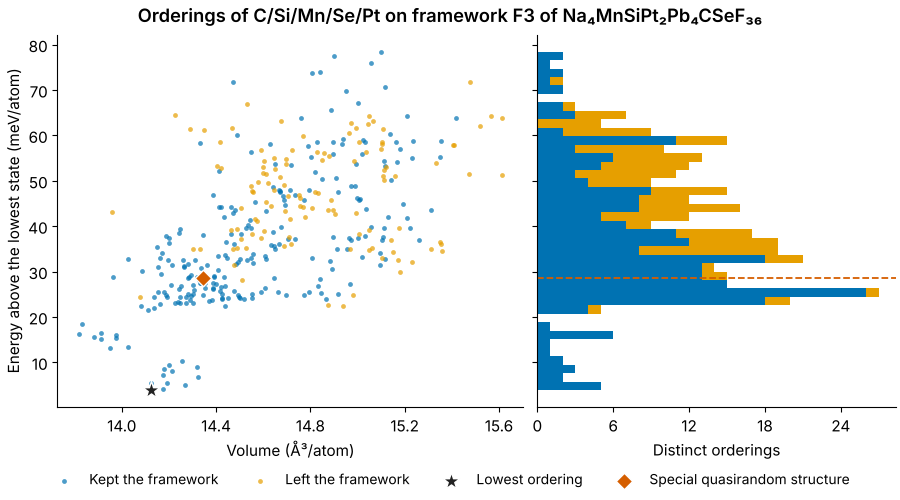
The 360 distinct orderings of C/Si/Mn/Se/Pt in the 50-atom cell of framework F3 lie from +3.9 to +78.5 meV/atom once relaxed. The special quasirandom structure lies at +28.5. The mean over all arrangements is +39.7. In 117 the atoms left the framework.
